# Isotope shifts of the vibrations: LiCrGaCuCl6, polymorph F1

The nominal charges in LiCrGaCuCl6 are Li +1, Cr +3, Ga +1, Cu +1 and Cl -1.

The state of this polymorph that was run is F1-1.

The modes are from r²SCAN+rVV10 with a Hubbard U of 2.81 eV on Cr, in our DFT code. The log of the vibrations tells of the spins and the U.

Changing an isotope changes the masses and leaves the force constants alone, so the shifts show which atoms each line belongs to. The dynamical matrix was built again from the force constants that were calculated for the vibrations at Γ, with each of the elements below in turn given another mass, and modes were paired by the overlap of their eigenvectors. A star marks a pair whose squared overlap is under 0.7, where the new mass mixes neighbouring modes and the shift means little. The masses are physical constants.

| Element | Usual mass (amu) | Substituted mass (amu) |
| --- | --- | --- |
| Li | 6.940 | 6.015 |
| Cl | 35.450 | 36.966 |
| Cr | 51.996 | 53.939 |
| Cu | 63.546 | 64.928 |
| Ga | 69.723 | 70.925 |

| cm⁻¹ | Symmetry | Li's share (%), and shift with ⁶Li (cm⁻¹) | Cl's share (%), and shift with ³⁷Cl (cm⁻¹) | Cr's share (%), and shift with ⁵⁴Cr (cm⁻¹) | Cu's share (%), and shift with ⁶⁵Cu (cm⁻¹) | Ga's share (%), and shift with ⁷¹Ga (cm⁻¹) |
| --- | --- | --- | --- | --- | --- | --- |
| 28.1 | A | 0, 0.00 | 17, -0.10 | 2, -0.01 | 79, -0.24 | 2, -0.01 |
| 31.1 | A | 1, 0.02 | 57, -0.37 | 4, -0.03 | 26, -0.09 | 11, -0.03 |
| 36.8 | A | 1, 0.02 | 40, -0.31 | 5, -0.03 | 42, -0.16 | 13, -0.04 |
| 42.4 | A | 2, 0.05 | 52, -0.46 | 5, -0.04 | 24, -0.11 | 18, -0.06 |
| 44.7 | A | 1, 0.02 | 53, -0.49 | 8, -0.07 | 18, -0.09 | 21, -0.08 |
| 55.3 | A | 1, 0.02 | 32, -0.37 | 3, -0.03 | 59, -0.35 | 6, -0.03 |
| 67.9 | A | 1, 0.03 | 75, -1.07 | 5, -0.07 | 17, -0.13 | 2, -0.01 |
| 71.7 | A | 1, 0.04 | 81, -1.21 | 3, -0.04 | 8, -0.06 | 8, -0.05 |
| 78.7 | A | 2, 0.09 | 64, -1.06 | 13, -0.19 | 10, -0.09 | 11, -0.08 |
| 82.7 | A | 1, 0.05 | 60, -1.05 | 10, -0.16 | 24, -0.21 | 5, -0.03 |
| 86.7 | A | 0, 0.02 | 49, -0.89 | 3, -0.06 | 31, -0.29 | 16, -0.12 |
| 91.3 | A | 2, 0.12 | 64, -1.23 | 9, -0.16 | 10, -0.09 | 15, -0.12 |
| 97.7 | A | 1, 0.09 | 64, -1.31 | 12, -0.23 | 11, -0.12 | 11, -0.10 |
| 101.6 | A | 3, 0.17 | 52, -1.12 | 12, -0.24 | 19, -0.21 | 14, -0.12 |
| 103.4 | A | 3, 0.20 | 71, -1.52 | 10, -0.19 | 8, -0.09 | 7, -0.06 |
| 108.2 | A | 2, 0.13 | 37, -0.86 | 44, -0.93 | 6, -0.07 | 11, -0.11 |
| 112.6 | A | 3, 0.23 | 54, -1.26 | 19, -0.34 | 9, -0.10 | 16, -0.15 |
| 114.8 | A | 2, 0.13 | 52, -1.25 | 22, -0.46 | 16, -0.20 | 8, -0.08 |
| 119.7 | A | 9, 0.71 | 75, -1.87 | 8, -0.16 | 2, -0.02 | 6, -0.06 |
| 122.9 | A | 2, 0.13 | 68, -1.71 | 10, -0.20 | 5, -0.07 | 16, -0.17 |
| 126.0 | A | 3, 0.26 | 84, -2.20 | 7, -0.17 | 2, -0.03 | 3, -0.03 |
| 130.5 | A | 2, 0.18 | 76, -2.07 | 15, -0.38 | 3, -0.04 | 3, -0.04 |
| 134.3 | A | 1, 0.08 | 71, -1.99 | 13, -0.33 | 1, -0.02 | 13, -0.15 |
| 140.5 | A | 7, 0.61 | 67, -1.98 | 8, -0.20 | 1, -0.02 | 16, -0.20 |
| 144.2 | A | 6, 0.59 | 69, -2.10 | 8, -0.22 | 2, -0.03 | 14, -0.18 |
| 148.8 | A | 3, 0.26 | 75, -2.29 | 7, -0.18 | 1, -0.01 | 15, -0.19 |
| 154.4 | A | 1, 0.13 | 72, -2.29 | 23, -0.63 | 2, -0.03 | 2, -0.02 |
| 161.6 | A | 1, 0.09 | 85, -2.84 | 9, -0.27 | 3, -0.05 | 2, -0.03 |
| 165.4 | A | 0, 0.04 | 65, -2.21 | 31, -0.92 | 4, -0.06 | 0, 0.00 |
| 181.0 | A | 0, 0.05 | 82, -3.09 | 6, -0.21 | 8, -0.16 | 3, -0.05 |
| 183.0 | A | 9, 0.66 | 82, -3.14 | 2, -0.07 | 4, -0.08 | 2, -0.03 |
| 187.0 | A | 13, 1.31 | 77, -3.06 | 4, -0.15 | 5, -0.11 | 0, 0.00 |
| 189.4 | A | 2, 0.24 | 89, -3.48 | 1, -0.02 | 4, -0.08 | 4, -0.07 |
| 199.7 | A | 5, 0.38 | 89, -3.73 | 4, -0.13 | 2, -0.04 | 0, 0.00 |
| 201.9 | A | 62, 10.66 | 37, -1.40 | 1, -0.02 | 0, 0.00 | 0, 0.00 |
| 210.5 | A | 5, 0.20 | 68, -3.01 | 0, -0.02 | 15, -0.33 | 11, -0.21 |
| 214.3 | A | 64, 9.82 | 28, -1.23 | 1, -0.05 | 2, -0.05 | 4, -0.06 |
| 231.2 | A | 63, 14.59* | 30, -1.74 | 2, -0.08 | 4, -0.10 | 1, -0.03 |
| 234.6 | A | 9, 0.34 | 63, -2.95 | 2, -0.10 | 8, -0.22 | 18, -0.45 |
| 235.6 | A | 22, 0.35* | 54, -2.54 | 6, -0.23 | 7, -0.20 | 11, -0.17 |
| 237.5 | A | 6, 1.36* | 54, -2.66 | 0, -0.02 | 21, -0.48 | 18, -0.36 |
| 245.6 | A | 21, 3.32* | 65, -3.47 | 6, -0.27 | 6, -0.16 | 1, -0.03 |
| 253.6 | A | 34, 6.27 | 57, -2.87 | 0, -0.02 | 3, -0.07 | 5, -0.11 |
| 266.7 | A | 18, 1.96 | 57, -3.25 | 17, -0.90 | 7, -0.20 | 0, -0.01 |
| 270.6 | A | 11, 0.75 | 80, -4.73 | 6, -0.41 | 2, -0.04 | 1, -0.02 |
| 273.1 | A | 14, 4.31 | 54, -3.06 | 23, -1.03 | 3, -0.09 | 5, -0.11 |
| 274.6 | A | 51, 12.06 | 39, -1.84 | 7, -0.37 | 2, -0.05 | 1, -0.01 |
| 292.2 | A | 7, 1.27 | 69, -4.20 | 13, -0.65 | 2, -0.07 | 9, -0.23 |
| 299.6 | A | 5, 1.39 | 66, -4.07 | 3, -0.25 | 0, -0.01 | 25, -0.63 |
| 303.5 | A | 4, 1.46 | 56, -3.51 | 26, -1.52 | 0, 0.00 | 14, -0.38 |
| 309.4 | A | 12, 2.74 | 58, -3.69 | 14, -0.65 | 0, -0.01 | 17, -0.42 |
| 314.7 | A | 12, 3.61 | 57, -3.65 | 8, -0.47 | 0, 0.00 | 23, -0.60 |
| 318.4 | A | 4, 1.49 | 58, -3.75 | 34, -1.89 | 2, -0.06 | 3, -0.07 |
| 323.7 | A | 56, 9.20* | 30, -2.00 | 3, -0.19 | 0, -0.01 | 11, -0.29 |
| 329.7 | A | 0, 0.12 | 71, -4.82 | 0, -0.02 | 1, -0.03 | 28, -0.77 |
| 340.8 | A | 17, 8.83* | 40, -2.68 | 41, -2.45 | 0, 0.00 | 2, -0.06 |
| 364.7 | A | 4, 2.52 | 51, -3.77 | 0, -0.02 | 0, 0.00 | 44, -1.35 |

For a small change of mass, or a mode that the element dominates, and unless the mode mixes with a near one of its own symmetry, a shift is close to ω[√(1 − s(1 − m/m′)) − 1], where m and m′ are the two masses and s is the element's share of the kinetic energy. That is exact for a diatomic molecule, and for any mode to first order in the change of mass. For the mode at 275 cm⁻¹ (A) with ⁶Li that is 274.6 × [√(1 − 0.511 × -0.1538) − 1] = 10.59 cm⁻¹, against 12.06 from the whole matrix. The shifts are harmonic, and leave out the change of volume and the disorder of a mixture of isotopes.

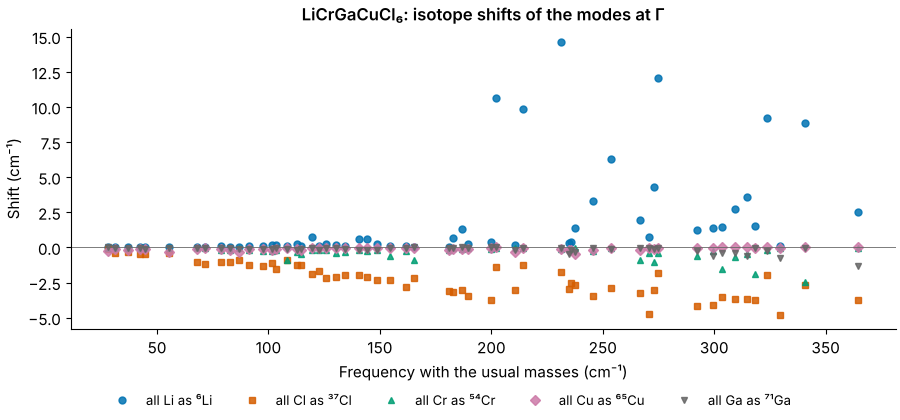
How far each real mode at Γ of polymorph F1 of LiCrGaCuCl6 moves when all atoms of one element are given another isotope's mass.
